# The statistical mechanics of MgCu2Se3O8

The nominal charges in MgCu2Se3O8 are Mg +2, Cu +1, Se +4 and O -2. This works out the orderings within each of its polymorphs, which polymorph is lowest at each temperature, and whether it would split into other compounds. These energies come from a learned interatomic potential, not from DFT, and are for static structures at zero pressure. Heights are in meV per atom above the lowest state that the search found. A structure is given by its space group, its conventional cell in Å and degrees, and one atom of each site, with its Wyckoff position and fractional coordinates. Wave vectors and meshes refer to the primitive cell that was calculated, which isn't always the one printed. An atom's neighbours are those within 1.2 times the distance of its nearest, with each distance scaled by the two atoms' covalent radii, and any within the sum of those radii.

## Exchanges

The energy in eV to exchange two atoms and relax, from the cheapest to the dearest exchange tried:
In S1, in a cell of 56 atoms: Mg with Cu, 0.97 to 2.17; Mg with Se, 2.33 to 5.27; Cu with Se, 1.75 to 4.72.
In S2, in a cell of 56 atoms: Mg with Cu, 0.90 to 1.81; Mg with Se, 3.55 to 6.27; Cu with Se, 2.14 to 4.22.
In S4, in a cell of 56 atoms: Mg with Cu, 1.02 to 1.79; Mg with Se, 3.24 to 4.92; Cu with Se, 2.18 to 3.60.
In S5, in a cell of 56 atoms: Mg with Cu, 0.91 to 1.68; Mg with Se, 2.50 to 4.66; Cu with Se, 2.17 to 5.73.
In S6, in a cell of 56 atoms: Mg with Cu, 0.94 to 1.61; Mg with Se, 3.14 to 5.38; Cu with Se, 1.95 to 3.44.
In S7, in a cell of 56 atoms: Mg with Cu, 1.10 to 1.58; Mg with Se, 2.65 to 5.60; Cu with Se, 2.22 to 4.51.
In S8, in a cell of 56 atoms: Mg with Cu, 0.94 to 1.61; Mg with Se, 2.38 to 5.16; Cu with Se, 2.21 to 3.51.
In S9, in a cell of 56 atoms: Mg with Cu, 0.93 to 1.54; Mg with Se, 2.10 to 4.71; Cu with Se, 2.21 to 4.53.
In S10, in a cell of 56 atoms: Mg with Cu, 0.97 to 2.18; Mg with Se, 2.63 to 6.00; Cu with Se, 1.88 to 3.72.
In S11, in a cell of 56 atoms: Mg with Cu, 0.84 to 1.86; Mg with Se, 2.08 to 6.03; Cu with Se, 2.01 to 3.62.
In S12, in a cell of 56 atoms: Mg with Cu, 0.87 to 2.40; Mg with Se, 2.92 to 6.42; Cu with Se, 2.04 to 4.57.
In S13, in a cell of 56 atoms: Mg with Cu, 0.69 to 1.92; Mg with Se, 2.75 to 4.61; Cu with Se, 2.59 to 4.00.

## Competing phases

133 phases of these elements were relaxed in the same potential. They are known or predicted structures, some with an element swapped. The lowest mixture of them with the composition MgCu2Se3O8, by shares of the atoms, with formation energies in eV per atom:
0.0298 of Cu3Se2 (P-421m), -0.2229
0.5952 of CuSeO3 (Pbca), -0.8565
0.0179 of CuSe2 (Pa-3), -0.1538
0.3571 of MgSeO3 (C2/c), -1.8806
The mixture's formation energy is -1.1908 and that of the lowest state of MgCu2Se3O8 is -1.1176 eV per atom, so the crystal lies 73.2 meV/atom above the mixture at 0 K, without zero-point energy. At 0 K in this potential, MgCu2Se3O8 is unstable against decomposition into Cu3Se2, CuSeO3, CuSe2 and MgSeO3. A competing phase that the list lacks would raise that height.

Other phases, with the space group that each started in, its formation energy in eV per atom and its height in meV per atom above that mixture's plane:
CuSeO3 (P-1) -0.854, +2
CuSeO3 (P21/c) -0.853, +3
CuSe (Cmcm) -0.193, +4
CuSe (P63/mmc) -0.193, +4
CuSe2 (Pnnm) -0.149, +4
Cu4Se3O10 (P-1) -0.842, +9
Cu2SeO4 (P21/c) -0.833, +10
Cu25Se26 (Pm) -0.184, +11
CuSeO3 (Pnma) -0.844, +12
MgSe2O5 (Pbcn) -1.492, +15
Cu2SeO4 (P213) -0.826, +17
CuSe2O5 (C2/c) -0.838, +29
MgSeO3 (Pnma) -1.851, +30
MgSeO3 (P21/c) -1.843, +38
Mg2Se3O8 (C2/c) -1.613, +38
Cu7Se4 (Pnma) -0.190, +42
Cu9Se5 (P1) -0.189, +45
Cu9Se5 (C2) -0.189, +45
Cu9Se10 (P3m1) -0.142, +48
Cu3Se2 (P4mm) -0.174, +48
CuSe2 (C2/m) -0.104, +50
Mg2Se3O8 (P-1) -1.594, +57
Cu27Se20 (R3m) -0.151, +65
Se (P3221) 0.000, +68
Se (P3121) 0.000, +68
Cu2Se (P43212) -0.172, +68
Cu9Se8 (Cm) -0.134, +71
Cu9Se8 (P1) -0.134, +71
Cu13Se8 (F-43m) -0.156, +71
CuO (Cccm) -0.733, +78
CuO (C2/c) -0.733, +78
CuO (P42/mmc) -0.733, +78
CuSe (F-43m) -0.117, +80
Se (P21/c) 0.020, +87
Cu4O3 (I41/amd) -0.646, +96
Cu2O (Pn-3m) -0.535, +115
MgSeO4 (Cmcm) -1.666, +117
MgSeO4 (Pnma) -1.664, +119
MgCuSe2O8 (P21/c) -1.230, +126
SeO2 (P42/mbc) -0.757, +130
SeO2 (Pbam) -0.757, +130
SeO2 (Pmc21) -0.752, +135
SeO2 (Pmc21) -0.750, +136
Cu2SeO5 (C2/m) -0.754, +147
CuSeO4 (Pnma) -0.775, +154
Mg7Cu17O24 (Pmm2) -1.396, +162
MgCu3O4 (Pmm2) -1.289, +162
Mg4Cu11O15 (Pmm2) -1.331, +163
MgCu2O3 (Pmmn) -1.501, +164
CuSeO4 (Cmcm) -0.757, +173
CuSeO4 (C2/c) -0.757, +173
MgSeO4 (Cmce) -1.607, +176
Cu8O7 (Cm) -0.600, +179
Mg2Cu3O5 (Cm) -1.651, +184
Cu8O7 (C2) -0.590, +189
Mg3SeO6 (R-3) -2.214, +204
MgCuO2 (Cmme) -1.880, +212
CuSeO4 (P21/c) -0.716, +214
MgCuO2 (P21/m) -1.867, +224
MgCuO2 (I41/amd) -1.860, +232
MgSe2O7 (P-1) -1.213, +253
Mg3CuO4 (Pm-3m) -2.464, +267
Mg5CuO6 (C2/m) -2.671, +274
MgO (Fm-3m) -3.094, +277
Mg31CuO32 (Pm-3m) -3.014, +278
Mg4CuO5 (I4/mmm) -2.581, +278
Mg9CuO10 (C2/m) -2.837, +279
Mg7Cu2O9 (C2/m) -2.523, +280
Mg11Cu2O13 (Immm) -2.696, +282
Mg4CuO5 (Immm) -2.577, +282
Mg2CuO3 (I4/mmm) -2.234, +284
Cu3O4 (P21/c) -0.567, +313
MgO (P63/mmc) -3.048, +324
Cu (Fm-3m) 0.000, +326
Cu (P63/mmc) 0.003, +330
Cu (P63/mmc) 0.008, +334
MgO (P63/mmc) -3.026, +346
MgO (R-3m) -3.025, +347
Se2O5 (P21/c) -0.585, +360
MgCu2O4 (Pbcm) -1.231, +381
MgCu2O4 (I41/amd) -1.214, +398
MgCu2O4 (I41/a) -1.211, +402
Cu3O4 (Ibam) -0.446, +435
Cu2O3 (Fdd2) -0.433, +475
MgCu2O4 (Fd-3m) -1.137, +475
Cu2O3 (Ia-3) -0.381, +527
MgO2 (Pa-3) -1.980, +700
MgSe2 (Pa-3) -1.056, +805
Mg2SeO (Pmmn) -2.237, +827
MgCu8 (I4/mmm) -0.020, +876
MgCu7 (Fm-3m) -0.009, +958
MgCu5 (P-62m) -0.029, +1151
MgCu5 (R32) -0.022, +1158
MgCu5 (P6/mmm) 0.023, +1203
MgSe (Fm-3m) -1.519, +1238
Mg3Cu13 (P4mm) -0.041, +1246
MgSe (P63mc) -1.508, +1249
MgSe (F-43m) -1.502, +1255
O2 (C2/m) 0.000, +1296
O2 (P41212) 0.003, +1299
MgCu4 (I4/m) -0.045, +1306
Mg2Cu7 (R-3m) -0.018, +1446
MgCu3 (Cmcm) -0.064, +1542
MgCu3 (P63/mmc) -0.063, +1544
MgCu3 (I4/mmm) -0.058, +1549
MgCu2 (Fd-3m) -0.106, +1928
Mg6Cu7 (R-3m) -0.084, +2606
MgCu (Pm-3m) -0.089, +2798
MgCu (P21/m) -0.051, +2836
Mg3Cu2 (P4/mbm) -0.061, +3338
Mg5Cu3 (P4/mmm) -0.064, +3463
Mg2Cu (Fddd) -0.094, +3646
Mg2Cu (I4/mcm) -0.089, +3651
Mg2Cu (Ibam) -0.089, +3651
Mg3Cu (P63cm) -0.040, +4127
Mg3Cu (P-3c1) -0.039, +4128
Mg3Cu (P63/mmc) -0.018, +4149
Mg3Cu (Immm) 0.001, +4168
Mg4Cu (I4/m) -0.014, +4409
Mg5Cu (P4/mmm) -0.015, +4579
Mg15Cu (P-6m2) 0.022, +5150
Mg (P63/mmc) 0.000, +5447
Mg (P63/mmc) 0.007, +5454
Mg (Im-3m) 0.030, +5477
Mg (I4/mmm) 0.030, +5477

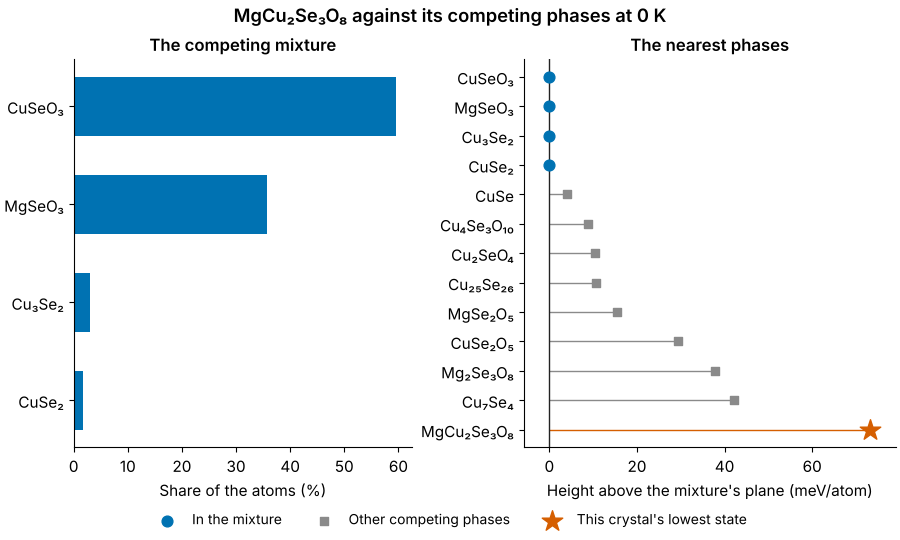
At 0 K the lowest state of MgCu2Se3O8 lies 73.2 meV/atom above the lowest mixture of the competing phases that were tried, which by shares of the atoms is 60% CuSeO3, 36% MgSeO3, 3.0% Cu3Se2 and 1.8% CuSe2. On the right, the lowest form of each nearby phase is set against a plane through the mixture's energies.

## The polymorphs against temperature

A polymorph is one ordered structure, or one framework with all its orderings, and states of nearly the same structure count as one. Its free energy is its static energy, with the free energy of its own orderings if it has any, plus harmonic vibrations, which for a framework are interpolated between those of up to three orderings. The symmetry copies of a framework's lowest ordering don't count as entropy in it. Polymorphs don't mix: at each temperature the crystal takes the one of lowest free energy. The harmonic estimate flatters floppy frameworks, above all when hot, and knows nothing of melting. Orderings are worked out for only a few frameworks at most, so any other polymorph has no entropy of mixing, and its free energy is an upper bound.

The polymorphs in order of free energy at 300 K, with the space group (at a tolerance of its own, so it can differ from the other tables') and the volume in Å³/atom of the lowest state, and the energy in meV per atom above the products: static, and then the free energy at 100, 300, 600 and 900 K:
S1, P-1, 14.09: +73.2; +68.9, +62.4, +52.5, +65.1
S2, P-1, 13.69: +73.3; +69.3, +63.9, +55.5, +69.6
S12, P1, 14.19: +76.3; +71.7, +64.7, +54.0, +65.8
S4, P1, 13.56: +74.2; +70.1, +64.8, +56.4, +70.6
S5, P1, 13.75: +74.8; +70.6, +64.8, +55.7, +69.3
S6, P1, 13.59: +75.1; +70.8, +65.2, +56.3, +70.0
S7, P1, 13.62: +75.2; +70.9, +65.3, +56.5, +70.3
S9, Pna21, 13.76: +75.7; +71.3, +65.4, +56.2, +69.6
S8, Pc, 13.47: +75.3; +70.9, +65.7, +57.3, +71.5
S10, P1, 13.51: +75.9; +71.6, +66.0, +57.3, +71.1
S23, P1, 14.22: +77.1; +72.6, +66.0, +55.8, +68.2
S11, P1, 13.70: +76.2; +72.0, +66.2, +57.3, +70.9
S13, P1, 13.60: +76.4; +72.1, +66.4, +57.4, +71.0
S17, P1, 13.69: +76.8; +72.4, +66.5, +57.2, +70.5
S35, P1, 14.57: +78.3; +74.2, +67.4, +57.1, +69.5
S99, P-1, 14.38: +84.2; +78.6, +70.4, +57.7, +67.5
S113, P1, 14.42: +85.3; +79.9, +71.8, +59.2, +69.3
S637, C2, 12.40: +100.8; +94.3, +88.9, +79.5, +92.4
S465, P1, 13.16: +97.4; +93.4, +89.7, +83.9, +100.6 (vibrations borrowed from the most alike state)
S817, P1, 15.34: +104.6; +103.0, +101.2, +98.9, +119.2 (vibrations borrowed from the most alike state)

Would MgCu2Se3O8 split into other compounds? At each temperature in K, its lowest polymorph, that polymorph's free energy in meV per atom above the products', so that it splits where this is positive, and the reaction:
0 (static): S1, +73.2; 12 MgCu2Se3O8 → Cu3Se2 + 20 CuSeO3 + CuSe2 + 12 MgSeO3
100: S1, +68.9; 12 MgCu2Se3O8 → 12 MgSeO3 + Cu3Se2 + 20 CuSeO3 + CuSe2
200: S1, +65.8; 12 MgCu2Se3O8 → 12 MgSeO3 + Cu3Se2 + 20 CuSeO3 + CuSe2
300: S1, +62.4; 12 MgCu2Se3O8 → 12 MgSeO3 + Cu3Se2 + 20 CuSeO3 + CuSe2
450: S1, +57.2; 3 MgCu2Se3O8 → 3 MgSeO3 + 5 CuSeO3 + CuSe
600: S1, +52.5; 3 MgCu2Se3O8 → 3 MgSeO3 + 5 CuSeO3 + CuSe
750: S1, +47.8; 19 MgCu2Se3O8 → 19 MgSeO3 + 29 CuSeO3 + Cu9Se5 + 4 SeO2 (gas)
900: S1, +65.1; MgCu2Se3O8 → MgSeO3 + Cu2O + 2 SeO2 (gas)

In this potential, at 100, 200 and 300 K MgCu2Se3O8 is unstable, and would split into Cu3Se2, CuSe2, CuSeO3 and MgSeO3; at 450 and 600 K it is unstable, and would split into CuSe, CuSeO3 and MgSeO3; at 750 K it is unstable, and would split into Cu9Se5, CuSeO3, MgSeO3 and SeO2 gas; at 900 K it is unstable, and would split into Cu2O, MgSeO3 and SeO2 gas. The products are the lowest mixture of the competing phases at each temperature, as ordered harmonic solids or ideal gases at 1 bar. There are no liquids, so a temperature at which a gas appears is rough. They form no solid solutions, which flatters a hot crystal. Nothing here says how fast it would split. Among the products at 0 K, MgSeO3 came from a known structure with an element swapped.

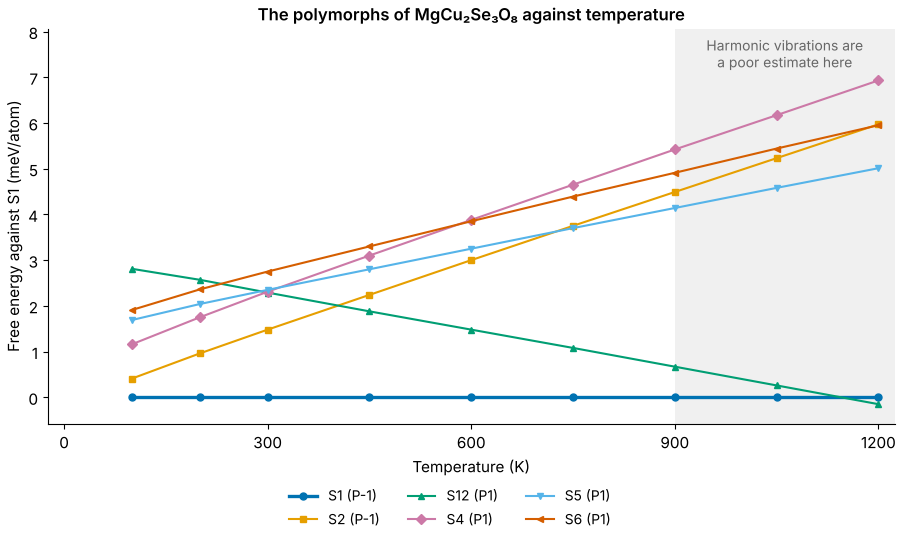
The free energies of the 6 polymorphs that come nearest to the lowest at some temperature up to 900 K, each with harmonic vibrations and any orderings of its own. The lowest is S1 from 100 to 900 K. The next is S2 at 300 K, 1.5 meV/atom higher, and S12 at 900 K, 0.7 meV/atom higher.

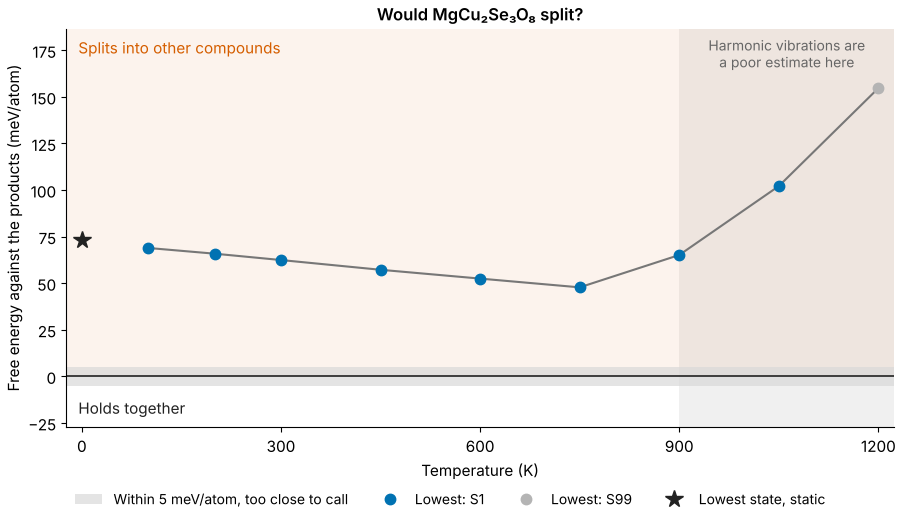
The free energy of the lowest polymorph against the lowest products at each temperature, in the learned potential with harmonic vibrations on both sides. It lies at +62.4 meV/atom at 300 K and +65.1 at 900 K. The products are Cu3Se2, CuSe2, CuSeO3 and MgSeO3 at 300 K, and Cu2O, MgSeO3 and SeO2 gas at 900 K. By 1200 K they are Cu2O, MgO and SeO2 gas. They form no solid solutions, and nothing is allowed to melt.
